# Powder patterns and thermal motion: Sr2Eu2MnMo12Pb7O36, polymorph F4

DFT here is VASP in r²SCAN+rVV10.

The nominal charges in Sr2Eu2MnMo12Pb7O36 are Sr +2, Eu +2, Mn +2, Mo +4, Pb +2 and O -2.

The phonons here are calculated in the learned interatomic potential that was used for the structure search.

A powder pattern is how a laboratory would recognise the phase. The lines' places follow from the cell by Bragg's law, λ = 2d sin θ, and their strengths from the structure factor F = Σ f·exp(−2π² g·U·g)·exp(2πi g·r), summed over the atoms. Here g is the reciprocal vector of length 1/d, r an atom's place, U its tensor of mean square displacements, and f its scattering strength. For X-rays f starts at the atomic number and falls with sin θ/λ, and for neutrons it's a fixed length, which doesn't grow with the atomic number. Both come from standard tables for neutral, natural atoms. The wavelength is set to λ = 1.5406 Å (copper Kα₁) throughout.

Polymorph F4's values are those of ordering S629 (Imm2, 60 atoms) alone. It stands for 100% of the weight at 300 K, which is its own and that of any other orderings that weren't calculated and are assigned to it. It is periodic, so disorder among the sites isn't included.

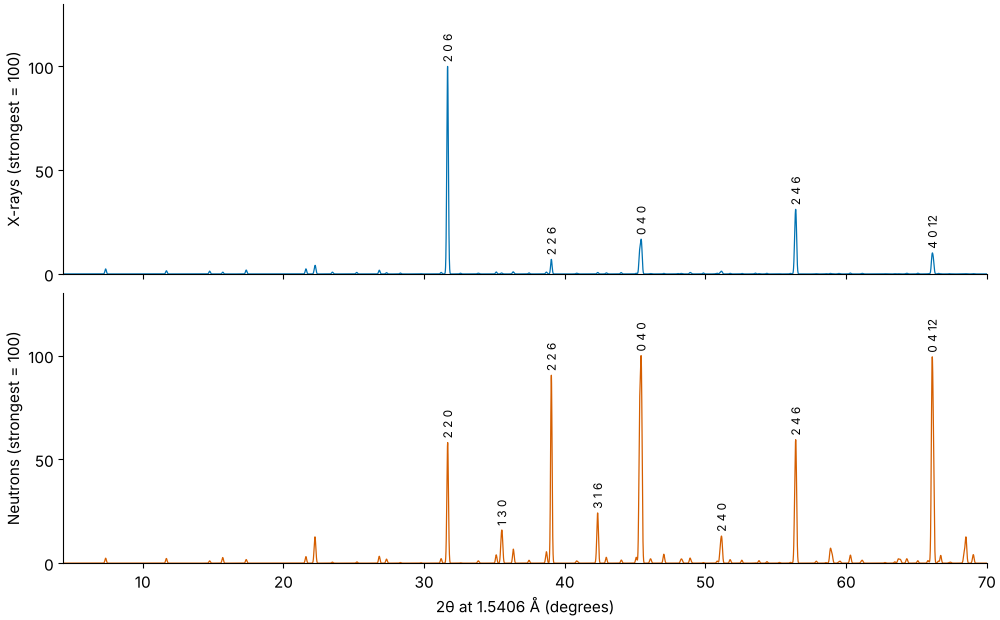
The calculated powder pattern of F4, for X-rays (top) and neutrons (bottom). Lines are given a full width of 0.12°, and some strong peaks are labelled, in the conventional cell of F4, by the reflection that adds the most at their top.

## Polymorph F4

DFT's static cell, in Imm2, has a = 7.941, b = 7.955 and c = 23.896 Å, with α = 90.0°, β = 90.0° and γ = 90.0°. The thermal strain comes from the learned potential's phonons in twelve strained cells. To first order it is the elastic compliance times Σ E·γ/V, where E is a mode's energy with its zero-point part, γ its Grüneisen tensor and V the volume. At 300 K that gives 0.40%, 0.35% and 0.42% along a, b and c. The cell then has a = 7.973, b = 7.983 and c = 23.996 Å, with α = 90.0°, β = 90.0° and γ = 90.0°, which is 1.2% larger in volume. The fractional coordinates are left as DFT's.

### Thermal motion

An atom of mass m has U = Σ E·e·e*/(m·ω²), averaged over the mesh's wave vectors and summed over the branches, where E is a mode's energy with its zero-point part and e the atom's part of its eigenvector. These come from the learned potential's harmonic phonons, on a mesh of 8×8×4. A finite mesh misses a little of the longest waves' motion. At 300 K the distinct sites have the following, in Å², with B = 8π²U for the mean.

| Element and Wyckoff letter | x | y | z | Least U | Middle | Greatest | Mean U | B |
| --- | --- | --- | --- | --- | --- | --- | --- | --- |
| O c | 0.7004 | 0.5000 | 0.0813 | 0.0041 | 0.0095 | 0.0119 | 0.0085 | 0.67 |
| O c | 0.2035 | 0.0000 | 0.4169 | 0.0039 | 0.0100 | 0.0117 | 0.0085 | 0.67 |
| O d | 0.0000 | 0.2472 | 0.2447 | 0.0038 | 0.0088 | 0.0100 | 0.0075 | 0.59 |
| O d | 0.0000 | 0.2996 | 0.0922 | 0.0041 | 0.0090 | 0.0106 | 0.0079 | 0.62 |
| O c | 0.3066 | 0.5000 | 0.4149 | 0.0038 | 0.0080 | 0.0085 | 0.0067 | 0.53 |
| O c | 0.2533 | 0.5000 | 0.2502 | 0.0035 | 0.0084 | 0.0098 | 0.0072 | 0.57 |
| O e | 0.2932 | 0.2519 | 0.4988 | 0.0036 | 0.0083 | 0.0085 | 0.0068 | 0.54 |
| O e | 0.2295 | 0.7482 | 0.3330 | 0.0037 | 0.0100 | 0.0107 | 0.0081 | 0.64 |
| O d | 0.5000 | 0.8159 | 0.0652 | 0.0046 | 0.0101 | 0.0129 | 0.0092 | 0.73 |
| O d | 0.0000 | 0.3140 | 0.4307 | 0.0043 | 0.0100 | 0.0124 | 0.0089 | 0.70 |
| O c | 0.7442 | 0.0000 | 0.2517 | 0.0035 | 0.0080 | 0.0098 | 0.0071 | 0.56 |
| O c | 0.8083 | 0.0000 | 0.0827 | 0.0040 | 0.0084 | 0.0101 | 0.0075 | 0.59 |
| O e | 0.7244 | 0.2472 | 0.1659 | 0.0039 | 0.0099 | 0.0108 | 0.0082 | 0.65 |
| O d | 0.5000 | 0.8032 | 0.4041 | 0.0038 | 0.0078 | 0.0093 | 0.0070 | 0.55 |
| O d | 0.5000 | 0.7502 | 0.2582 | 0.0037 | 0.0075 | 0.0088 | 0.0066 | 0.52 |
| Mn b | 0.0000 | 0.5000 | 0.4977 | 0.0080 | 0.0095 | 0.0210 | 0.0128 | 1.01 |
| Sr b | 0.5000 | 0.0000 | 0.4986 | 0.0057 | 0.0081 | 0.0093 | 0.0077 | 0.61 |
| Sr a | 0.5000 | 0.5000 | 0.3307 | 0.0062 | 0.0079 | 0.0085 | 0.0075 | 0.60 |
| Mo e | 0.2537 | 0.2519 | 0.4162 | 0.0030 | 0.0033 | 0.0033 | 0.0032 | 0.25 |
| Mo e | 0.7494 | 0.7521 | 0.0815 | 0.0032 | 0.0035 | 0.0039 | 0.0035 | 0.28 |
| Mo e | 0.7513 | 0.7492 | 0.2497 | 0.0030 | 0.0032 | 0.0035 | 0.0032 | 0.25 |
| Eu a | 0.5000 | 0.5000 | 0.4982 | 0.0058 | 0.0066 | 0.0073 | 0.0066 | 0.52 |
| Eu b | 0.5000 | 0.0000 | 0.3263 | 0.0064 | 0.0068 | 0.0117 | 0.0083 | 0.66 |
| Pb b | 0.0000 | 0.5000 | 0.1644 | 0.0111 | 0.0125 | 0.0128 | 0.0121 | 0.96 |
| Pb a | 0.0000 | 0.0000 | 0.1615 | 0.0114 | 0.0131 | 0.0145 | 0.0130 | 1.03 |
| Pb b | 0.0000 | 0.5000 | 0.3427 | 0.0112 | 0.0135 | 0.0193 | 0.0147 | 1.16 |
| Pb a | 0.0000 | 0.0000 | 0.3350 | 0.0126 | 0.0142 | 0.0142 | 0.0136 | 1.08 |
| Pb a | 0.0000 | 0.0000 | 0.4985 | 0.0096 | 0.0163 | 0.0368 | 0.0209 | 1.65 |
| Pb b | 0.5000 | 0.0000 | 0.1573 | 0.0109 | 0.0124 | 0.0157 | 0.0130 | 1.03 |
| Pb a | 0.5000 | 0.5000 | 0.1627 | 0.0121 | 0.0127 | 0.0135 | 0.0127 | 1.01 |

| T (K) | Mean U of O | Mean U of Mn | Mean U of Sr | Mean U of Mo | Mean U of Eu | Mean U of Pb |
| --- | --- | --- | --- | --- | --- | --- |
| 0 | 0.0035 | 0.0028 | 0.0017 | 0.0009 | 0.0013 | 0.0016 |
| 100 | 0.0041 | 0.0049 | 0.0029 | 0.0014 | 0.0027 | 0.0049 |
| 200 | 0.0057 | 0.0087 | 0.0052 | 0.0023 | 0.0050 | 0.0096 |
| 300 | 0.0077 | 0.0128 | 0.0076 | 0.0033 | 0.0074 | 0.0143 |
| 400 | 0.0098 | 0.0169 | 0.0101 | 0.0043 | 0.0099 | 0.0190 |
| 600 | 0.0143 | 0.0252 | 0.0150 | 0.0064 | 0.0147 | 0.0285 |
| 900 | 0.0211 | 0.0377 | 0.0224 | 0.0096 | 0.0221 | 0.0427 |

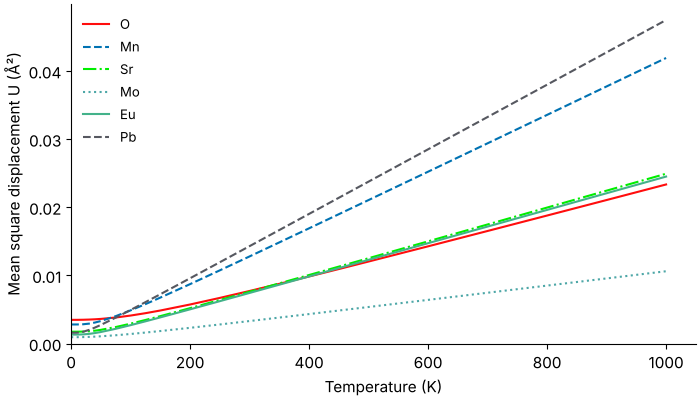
The harmonic mean square displacement along one direction in F4, averaged over directions and over each element's atoms. What remains at 0 K is zero-point motion.

### The strongest X-ray line, worked through

For 2 2 0, d = 2.8208 Å, so 2θ = 31.70° and sin θ/λ = 0.1773 per Å. Each element's sum is over its atoms in the calculated cell of 60, and holds their phases and thermal factors.

| Element | f (electrons) | Sum, real part | Imaginary part |
| --- | --- | --- | --- |
| O | 6.01 | −9.063 | 0.000 |
| Mn | 19.79 | 0.963 | 0.000 |
| Sr | 30.97 | 1.963 | 0.000 |
| Mo | 34.37 | 11.893 | 0.000 |
| Eu | 53.39 | 1.961 | 0.000 |
| Pb | 71.36 | 6.762 | 0.000 |

Adding f times each sum gives |F| = 1021.4 electrons. The line's strength is |F|² times the number of equivalent reflections, 4, times the Lorentz and polarisation factor (1 + cos²2θ)/(sin²θ·cos θ) = 24.0. Neutrons have the same form without the factor 1 + cos²2θ.

### Lines

From 2θ = 3.1° to 70°, 89 distinct reflections reach 1% of the strongest for X-rays or for neutrons. Reflections that overlap are listed apart.

| h k l | d (Å) | 2θ (°) | Equivalents | X-ray F (electrons) | X-ray strength (strongest = 100) | Neutron F (fm) | Neutron strength (strongest = 100) |
| --- | --- | --- | --- | --- | --- | --- | --- |
| 0 0 2 | 11.9978 | 7.36 | 2 | 81.3 | 6.4 | 11.4 | 2.6 |
| 0 1 1 | 7.5751 | 11.67 | 4 | 35.1 | 0.9 | 8.7 | 1.2 |
| 1 0 1 | 7.5665 | 11.69 | 4 | 64.1 | 3.1 | 8.8 | 1.3 |
| 0 0 4 | 5.9989 | 14.76 | 2 | 122.6 | 3.5 | 15.4 | 1.2 |
| 1 0 3 | 5.6469 | 15.68 | 4 | 52.4 | 1.1 | 11.1 | 1.1 |
| 1 1 0 | 5.6415 | 15.70 | 4 | 52.7 | 1.2 | 11.5 | 1.2 |
| 1 1 2 | 5.1053 | 17.36 | 8 | 85.4 | 4.9 | 11.3 | 1.9 |
| 0 1 5 | 4.1131 | 21.59 | 4 | 86.2 | 1.6 | 16.7 | 1.4 |
| 1 1 4 | 4.1097 | 21.61 | 8 | 96.4 | 4.0 | 13.2 | 1.7 |
| 0 0 6 | 3.9993 | 22.21 | 2 | 192.5 | 3.8 | 54.4 | 6.8 |
| 0 2 0 | 3.9917 | 22.25 | 2 | 207.2 | 4.4 | 47.6 | 5.2 |
| 2 0 0 | 3.9867 | 22.28 | 2 | 213.0 | 4.6 | 44.1 | 4.5 |
| 0 2 2 | 3.7875 | 23.47 | 4 | 82.4 | 1.2 | 9.3 | 0.4 |
| 2 0 2 | 3.7833 | 23.50 | 4 | 78.7 | 1.1 | 7.1 | 0.2 |
| 1 2 1 | 3.5305 | 25.20 | 8 | 68.9 | 1.5 | 3.4 | 0.1 |
| 0 2 4 | 3.3232 | 26.81 | 4 | 139.3 | 2.7 | 28.0 | 2.5 |
| 2 0 4 | 3.3203 | 26.83 | 4 | 128.5 | 2.3 | 19.5 | 1.2 |
| 1 1 6 | 3.2626 | 27.31 | 8 | 59.2 | 0.9 | 13.2 | 1.1 |
| 1 0 7 | 3.1492 | 28.32 | 4 | 93.1 | 1.1 | 3.4 | 0.0 |
| 1 2 5 | 2.8640 | 31.20 | 8 | 64.6 | 0.8 | 16.3 | 1.3 |
| 2 1 5 | 2.8627 | 31.22 | 8 | 74.8 | 1.1 | 15.4 | 1.1 |
| 0 2 6 | 2.8252 | 31.64 | 4 | 975.1 | 91.5 | 80.5 | 15.2 |
| 2 0 6 | 2.8234 | 31.66 | 4 | 996.1 | 95.3 | 99.6 | 23.3 |
| 2 2 0 | 2.8208 | 31.70 | 4 | 1021.4 | 100.0 | 115.2 | 31.1 |
| 2 2 4 | 2.5526 | 35.13 | 8 | 128.1 | 2.5 | 33.8 | 4.4 |
| 1 0 9 | 2.5286 | 35.47 | 4 | 96.8 | 0.7 | 63.2 | 7.6 |
| 1 3 0 | 2.5242 | 35.54 | 4 | 96.3 | 0.7 | 65.9 | 8.2 |
| 3 0 3 | 2.5222 | 35.57 | 4 | 28.0 | 0.1 | 36.9 | 2.6 |
| 3 1 0 | 2.5217 | 35.57 | 4 | 2.8 | 0.0 | 40.6 | 3.1 |
| 1 2 7 | 2.4724 | 36.31 | 8 | 88.6 | 1.1 | 4.1 | 0.1 |
| 1 3 2 | 2.4702 | 36.34 | 8 | 100.0 | 1.4 | 40.4 | 5.9 |
| 0 0 10 | 2.3996 | 37.45 | 2 | 169.6 | 1.0 | 37.8 | 1.2 |
| 0 3 5 | 2.3273 | 38.66 | 4 | 72.6 | 0.3 | 25.6 | 1.1 |
| 3 1 4 | 2.3247 | 38.70 | 8 | 111.3 | 1.5 | 39.0 | 4.9 |
| 2 2 6 | 2.3051 | 39.04 | 8 | 390.4 | 18.5 | 176.9 | 100.0 |
| 1 1 10 | 2.2081 | 40.83 | 8 | 88.3 | 0.9 | 18.7 | 1.0 |
| 1 2 9 | 2.1361 | 42.28 | 8 | 38.4 | 0.1 | 32.0 | 2.8 |
| 2 1 9 | 2.1355 | 42.29 | 8 | 9.6 | 0.0 | 20.9 | 1.2 |
| 1 3 6 | 2.1346 | 42.31 | 8 | 8.4 | 0.0 | 35.0 | 3.4 |
| 2 3 3 | 2.1332 | 42.34 | 8 | 9.2 | 0.0 | 22.0 | 1.3 |
| 3 1 6 | 2.1331 | 42.34 | 8 | 98.7 | 1.0 | 64.1 | 11.4 |
| 3 2 3 | 2.1322 | 42.36 | 8 | 87.6 | 0.8 | 59.2 | 9.7 |
| 1 0 11 | 2.1041 | 42.95 | 4 | 106.2 | 0.6 | 39.6 | 2.1 |
| 2 3 5 | 2.0099 | 45.07 | 8 | 81.2 | 0.6 | 24.5 | 1.5 |
| 3 2 5 | 2.0091 | 45.09 | 8 | 58.0 | 0.3 | 26.2 | 1.7 |
| 0 0 12 | 1.9996 | 45.31 | 2 | 1058.8 | 24.4 | 334.9 | 68.9 |
| 0 4 0 | 1.9958 | 45.41 | 2 | 1083.2 | 25.4 | 325.8 | 64.9 |
| 4 0 0 | 1.9933 | 45.47 | 2 | 1076.8 | 25.0 | 313.2 | 59.9 |
| 0 4 2 | 1.9688 | 46.07 | 4 | 86.2 | 0.3 | 33.1 | 1.3 |
| 4 0 2 | 1.9664 | 46.13 | 4 | 81.2 | 0.3 | 34.8 | 1.4 |
| 3 1 8 | 1.9302 | 47.04 | 8 | 75.6 | 0.5 | 36.8 | 3.1 |
| 1 1 12 | 1.8847 | 48.25 | 8 | 77.0 | 0.4 | 22.8 | 1.1 |
| 1 4 3 | 1.8818 | 48.33 | 8 | 56.7 | 0.2 | 21.6 | 1.0 |
| 2 1 11 | 1.8609 | 48.90 | 8 | 118.2 | 1.0 | 32.3 | 2.3 |
| 2 2 10 | 1.8277 | 49.85 | 8 | 133.5 | 1.2 | 12.0 | 0.3 |
| 0 2 12 | 1.7878 | 51.04 | 4 | 157.8 | 0.8 | 39.7 | 1.6 |
| 2 0 12 | 1.7874 | 51.06 | 4 | 132.4 | 0.6 | 77.7 | 6.1 |
| 0 4 6 | 1.7858 | 51.11 | 4 | 185.4 | 1.1 | 25.0 | 0.6 |
| 2 4 0 | 1.7847 | 51.14 | 4 | 145.6 | 0.7 | 86.6 | 7.5 |
| 4 0 6 | 1.7840 | 51.16 | 4 | 177.0 | 1.0 | 42.1 | 1.8 |
| 4 2 0 | 1.7833 | 51.18 | 4 | 166.4 | 0.9 | 64.1 | 4.1 |
| 2 4 2 | 1.7653 | 51.74 | 8 | 82.5 | 0.4 | 27.5 | 1.5 |
| 1 3 10 | 1.7391 | 52.58 | 8 | 83.9 | 0.4 | 27.6 | 1.5 |
| 2 2 12 | 1.6313 | 56.35 | 8 | 805.9 | 34.5 | 126.0 | 27.2 |
| 2 4 6 | 1.6298 | 56.41 | 8 | 831.2 | 36.6 | 131.0 | 29.3 |
| 4 2 6 | 1.6287 | 56.45 | 8 | 834.8 | 36.8 | 132.0 | 29.7 |
| 1 3 12 | 1.5674 | 58.87 | 8 | 84.4 | 0.3 | 48.5 | 3.8 |
| 3 1 12 | 1.5668 | 58.90 | 8 | 38.4 | 0.1 | 27.1 | 1.2 |
| 1 4 9 | 1.5666 | 58.90 | 8 | 63.0 | 0.2 | 34.8 | 1.9 |
| 5 0 3 | 1.5639 | 59.02 | 4 | 63.7 | 0.1 | 46.2 | 1.7 |
| 5 1 0 | 1.5638 | 59.02 | 4 | 59.4 | 0.1 | 37.2 | 1.1 |
| 5 1 2 | 1.5507 | 59.57 | 8 | 75.8 | 0.3 | 25.3 | 1.0 |
| 0 4 10 | 1.5344 | 60.27 | 4 | 146.1 | 0.5 | 40.3 | 1.3 |
| 4 0 10 | 1.5333 | 60.32 | 4 | 153.0 | 0.5 | 58.6 | 2.6 |
| 1 2 15 | 1.4598 | 63.70 | 8 | 63.4 | 0.2 | 35.9 | 1.8 |
| 1 5 6 | 1.4579 | 63.79 | 8 | 47.7 | 0.1 | 30.7 | 1.3 |
| 5 2 3 | 1.4561 | 63.88 | 8 | 35.7 | 0.1 | 28.4 | 1.1 |
| 4 1 11 | 1.4471 | 64.32 | 8 | 99.1 | 0.4 | 30.6 | 1.3 |
| 0 4 12 | 1.4126 | 66.09 | 4 | 845.8 | 13.3 | 303.6 | 62.2 |
| 4 0 12 | 1.4117 | 66.14 | 4 | 830.2 | 12.8 | 271.4 | 49.6 |
| 4 4 0 | 1.4104 | 66.21 | 4 | 852.0 | 13.5 | 261.8 | 46.1 |
| 4 4 2 | 1.4007 | 66.72 | 8 | 82.8 | 0.3 | 55.6 | 4.1 |
| 0 3 15 | 1.3710 | 68.37 | 4 | 18.1 | 0.0 | 39.6 | 1.0 |
| 3 0 15 | 1.3706 | 68.39 | 4 | 74.5 | 0.1 | 77.2 | 3.8 |
| 3 5 0 | 1.3687 | 68.50 | 4 | 14.3 | 0.0 | 64.7 | 2.7 |
| 5 0 9 | 1.3686 | 68.51 | 4 | 91.8 | 0.1 | 98.5 | 6.2 |
| 5 3 0 | 1.3679 | 68.55 | 4 | 81.2 | 0.1 | 90.2 | 5.2 |
| 3 5 2 | 1.3599 | 69.01 | 8 | 29.8 | 0.0 | 32.0 | 1.3 |
| 5 3 2 | 1.3591 | 69.05 | 8 | 81.8 | 0.2 | 51.9 | 3.4 |

## Limits

As a test, six supercells were drawn from the harmonic phonons' own distribution of displacements, with zero-point motion. This is the rms force that the harmonic constants miss in them, as a share of the whole, at the first of 100, 300 and 600 K where it passes 40%. The test's supercell is smaller than the phonons', and has harmonic constants of its own. A large share need not shift an element's mean frequency much.

| T (K) | All atoms of F4 | O | Mn | Sr | Mo | Eu | Pb |
| --- | --- | --- | --- | --- | --- | --- | --- |
| 300 | 26% | 24% | 54% | 25% | 25% | 29% | 48% |
| 600 | 40% | 38% | 53% | 43% | 32% | 36% | 68% |

Texture, absorption, anomalous scattering and diffuse scattering are left out. Each ordering is periodic, so lines that come only from its order would be weaker, broader or absent in a disordered sample. The neutron pattern is the nuclei's alone, with no magnetic lines. Neutrons are strongly absorbed by natural Eu, and that absorption is left out. In F4 40% of the rms force at 600 K isn't harmonic, so its values at that temperature and above are rough. For Mn in F4 54% of the rms force isn't harmonic at 300 K, so that element's motion is rough from there. No separate long-range electric term is added to the phonons, so the splitting of longitudinal from transverse optical modes is missing at Γ and rough near it. Fluorescence from Mn would raise the background at this wavelength (copper Kα₁).


DFT did not finish relaxing F4, so its peaks' angles, and their shifts in the learned potential's cell, are for a cell that isn't
  at DFT's minimum.